# The search for the structures of CoRe6Au (part 2 of 2)

CoRe6Au is treated as an alloy, with no charges. A search relaxed 29738 starts, in cells of up to 64 atoms, and found 2959 distinct states, numbered from the lowest. These energies come from a learned interatomic potential, not from DFT, and are for static structures at zero pressure. They are in meV per atom above the lowest state. A structure is given by its space group, its conventional cell in Å and degrees, and one atom of each site, with its Wyckoff position and fractional coordinates. Wave vectors and meshes refer to the primitive cell that was calculated, which isn't always the one printed. An atom's neighbours are those within 1.2 times the distance of its nearest, with each distance scaled by the two atoms' covalent radii, and any within the sum of those radii.

## The low-lying structures

S41, with 48 atoms in the cell that was calculated:
P1; a 7.015, b 9.492, c 10.344, α 90.0, β 83.2, γ 90.0
Co 0.500 0.417 0.999
Co 0.667 0.083 0.166
Co 0.166 0.917 0.165
Co 0.833 0.917 0.832
Co 0.000 0.083 0.498
Co 0.500 0.917 0.499
Re 0.172 0.408 0.163
Re 0.171 0.324 0.413
Re 0.164 0.839 0.416
Re 0.338 0.671 0.080
Re 0.333 0.166 0.086
Re 0.333 0.082 0.332
Re 0.663 0.589 0.163
Re 0.503 0.838 0.247
Re 0.497 0.326 0.246
Re 0.003 0.162 0.247
Re 0.996 0.676 0.250
Re 0.503 0.915 0.002
Re 0.828 0.409 0.835
Re 0.831 0.327 0.080
Re 0.830 0.838 0.084
Re 0.003 0.676 0.747
Re 0.990 0.163 0.749
Re 0.996 0.083 0.002
Re 0.336 0.588 0.835
Re 0.168 0.834 0.915
Re 0.166 0.329 0.921
Re 0.672 0.166 0.918
Re 0.661 0.671 0.918
Re 0.164 0.915 0.663
Re 0.500 0.407 0.498
Re 0.505 0.330 0.751
Re 0.498 0.834 0.750
Re 0.670 0.676 0.413
Re 0.664 0.162 0.416
Re 0.671 0.083 0.663
Re 0.000 0.593 0.498
Re 0.836 0.839 0.580
Re 0.830 0.325 0.584
Re 0.336 0.163 0.576
Re 0.330 0.676 0.584
Re 0.833 0.918 0.332
Au 0.333 0.583 0.333
Au 0.166 0.418 0.666
Au 0.999 0.583 0.999
Au 0.333 0.083 0.832
Au 0.834 0.418 0.332
Au 0.667 0.583 0.665
Co has 12 neighbours at 2.68–2.76 Å; Re has 12 neighbours at 2.61–2.92 Å; Au has 12 neighbours at 2.72–2.80 Å.
Volume 14.25 Å³/atom. Energy +3.6 meV/atom.

S42, with 64 atoms in the cell that was calculated:
P1; a 7.019, b 10.449, c 14.034, α 105.2, β 102.6, γ 105.2
Co 0.708 0.666 0.813
Co 0.208 0.166 0.313
Co 0.708 0.665 0.313
Co 0.791 0.832 0.105
Co 0.208 0.666 0.564
Co 0.792 0.333 0.855
Co 0.292 0.832 0.355
Co 0.208 0.666 0.064
Re 0.541 0.832 0.730
Re 0.284 0.076 0.475
Re 0.542 0.582 0.605
Re 0.462 0.664 0.941
Re 0.715 0.913 0.939
Re 0.448 0.913 0.562
Re 0.048 0.338 0.233
Re 0.790 0.583 0.480
Re 0.045 0.077 0.600
Re 0.957 0.157 0.433
Re 0.213 0.420 0.437
Re 0.959 0.424 0.567
Re 0.541 0.831 0.230
Re 0.283 0.078 0.983
Re 0.547 0.587 0.105
Re 0.452 0.663 0.435
Re 0.707 0.912 0.432
Re 0.456 0.912 0.068
Re 0.042 0.340 0.734
Re 0.793 0.584 0.981
Re 0.043 0.077 0.107
Re 0.952 0.163 0.937
Re 0.209 0.423 0.939
Re 0.957 0.423 0.063
Re 0.044 0.831 0.477
Re 0.786 0.083 0.733
Re 0.046 0.586 0.354
Re 0.955 0.661 0.687
Re 0.214 0.914 0.684
Re 0.956 0.913 0.312
Re 0.539 0.337 0.479
Re 0.291 0.586 0.232
Re 0.547 0.083 0.853
Re 0.461 0.162 0.689
Re 0.715 0.422 0.693
Re 0.466 0.423 0.818
Re 0.038 0.832 0.983
Re 0.791 0.075 0.231
Re 0.039 0.581 0.856
Re 0.959 0.666 0.188
Re 0.207 0.914 0.189
Re 0.950 0.914 0.818
Re 0.550 0.341 0.981
Re 0.292 0.583 0.732
Re 0.534 0.075 0.351
Re 0.450 0.157 0.189
Re 0.716 0.425 0.189
Re 0.456 0.420 0.316
Au 0.290 0.331 0.605
Au 0.792 0.833 0.605
Au 0.292 0.333 0.105
Au 0.208 0.165 0.814
Au 0.710 0.166 0.563
Au 0.791 0.331 0.355
Au 0.707 0.166 0.065
Au 0.292 0.833 0.856
Co has 12 neighbours at 2.67–2.76 Å; Re has 12 neighbours at 2.61–2.93 Å; Au has 12 neighbours at 2.72–2.80 Å.
Volume 14.25 Å³/atom. Energy +3.6 meV/atom.

S43, with 64 atoms in the cell that was calculated:
P1; a 7.022, b 10.446, c 14.026, α 105.2, β 102.5, γ 105.3
Co 0.208 0.668 0.149
Co 0.791 0.835 0.190
Co 0.294 0.835 0.941
Co 0.209 0.668 0.649
Co 0.293 0.834 0.440
Co 0.209 0.168 0.399
Co 0.293 0.335 0.191
Co 0.209 0.168 0.899
Re 0.048 0.838 0.069
Re 0.794 0.588 0.071
Re 0.053 0.588 0.943
Re 0.962 0.668 0.272
Re 0.711 0.918 0.024
Re 0.450 0.916 0.648
Re 0.537 0.838 0.817
Re 0.287 0.588 0.817
Re 0.540 0.585 0.187
Re 0.457 0.669 0.026
Re 0.215 0.918 0.775
Re 0.966 0.923 0.904
Re 0.052 0.837 0.566
Re 0.794 0.583 0.568
Re 0.051 0.586 0.440
Re 0.966 0.666 0.774
Re 0.707 0.919 0.519
Re 0.455 0.915 0.149
Re 0.538 0.837 0.313
Re 0.285 0.584 0.313
Re 0.540 0.583 0.686
Re 0.449 0.665 0.521
Re 0.208 0.917 0.273
Re 0.961 0.920 0.397
Re 0.051 0.338 0.316
Re 0.792 0.078 0.315
Re 0.047 0.082 0.191
Re 0.958 0.160 0.519
Re 0.717 0.422 0.772
Re 0.449 0.416 0.397
Re 0.536 0.338 0.067
Re 0.286 0.083 0.065
Re 0.535 0.078 0.435
Re 0.448 0.163 0.271
Re 0.214 0.421 0.521
Re 0.960 0.425 0.652
Re 0.050 0.339 0.820
Re 0.795 0.083 0.820
Re 0.048 0.082 0.691
Re 0.966 0.165 0.025
Re 0.708 0.421 0.270
Re 0.453 0.419 0.904
Re 0.540 0.338 0.563
Re 0.285 0.078 0.561
Re 0.536 0.079 0.938
Re 0.453 0.161 0.774
Re 0.216 0.420 0.027
Re 0.965 0.424 0.153
Au 0.710 0.668 0.899
Au 0.791 0.835 0.690
Au 0.709 0.668 0.399
Au 0.792 0.334 0.439
Au 0.710 0.168 0.149
Au 0.791 0.335 0.941
Au 0.710 0.168 0.649
Au 0.293 0.334 0.691
Co has 12 neighbours at 2.67–2.75 Å; Re has 12 neighbours at 2.59–2.89 Å; Au has 12 neighbours at 2.73–2.79 Å.
Volume 14.24 Å³/atom. Energy +3.7 meV/atom.

S44, with 48 atoms in the cell that was calculated:
P2; a 7.015, b 9.482, c 10.352, α 90.0, β 96.8, γ 90.0
Co 2e 0.667 0.417 0.334
Co 2e 0.167 0.584 0.333
Co 2e 0.166 0.084 0.833
Re 2e 0.162 0.092 0.331
Re 2e 0.167 0.169 0.084
Re 2e 0.159 0.668 0.084
Re 2e 0.338 0.825 0.419
Re 2e 0.330 0.337 0.416
Re 2e 0.335 0.414 0.173
Re 2e 0.670 0.912 0.331
Re 2e 0.503 0.664 0.256
Re 2e 0.502 0.173 0.248
Re 2e 0.000 0.334 0.255
Re 2e 0.995 0.830 0.248
Re 1d 0.500 0.582 0.500
Re 2e 0.837 0.173 0.414
Re 2e 0.831 0.662 0.416
Re 1b 0.000 0.417 0.500
Re 2e 0.165 0.586 0.828
Re 1c 0.500 0.090 0.000
Re 2e 0.676 0.833 0.088
Re 2e 0.663 0.330 0.086
Re 1a 0.000 0.917 0.000
Au 1d 0.500 0.083 0.500
Au 2e 0.334 0.917 0.167
Au 1b 0.000 0.918 0.500
Au 1a 0.000 0.417 0.000
Au 1c 0.500 0.584 0.000
Co has 12 neighbours at 2.69–2.75 Å; Re has 12 neighbours at 2.59–2.91 Å; Au has 12 neighbours at 2.73–2.79 Å.
Volume 14.24 Å³/atom. Energy +3.8 meV/atom.

S45, with 48 atoms in the cell that was calculated:
P1; a 7.020, b 9.479, c 10.349, α 90.0, β 83.2, γ 90.0
Co 0.579 0.838 0.080
Co 0.412 0.172 0.914
Co 0.412 0.672 0.414
Co 0.246 0.838 0.748
Co 0.079 0.172 0.581
Co 0.080 0.672 0.081
Re 0.408 0.672 0.916
Re 0.415 0.593 0.162
Re 0.409 0.082 0.160
Re 0.577 0.924 0.832
Re 0.570 0.422 0.835
Re 0.576 0.343 0.077
Re 0.915 0.841 0.916
Re 0.744 0.082 0.994
Re 0.742 0.592 0.003
Re 0.251 0.426 0.994
Re 0.246 0.920 0.996
Re 0.746 0.165 0.748
Re 0.087 0.669 0.581
Re 0.088 0.591 0.831
Re 0.081 0.084 0.830
Re 0.086 0.085 0.331
Re 0.241 0.425 0.500
Re 0.246 0.339 0.748
Re 0.571 0.842 0.580
Re 0.410 0.084 0.666
Re 0.404 0.591 0.664
Re 0.922 0.422 0.660
Re 0.914 0.926 0.668
Re 0.408 0.164 0.416
Re 0.743 0.671 0.244
Re 0.747 0.588 0.492
Re 0.745 0.085 0.503
Re 0.915 0.920 0.157
Re 0.908 0.430 0.165
Re 0.916 0.342 0.417
Re 0.250 0.838 0.244
Re 0.251 0.922 0.499
Re 0.078 0.589 0.331
Re 0.583 0.430 0.328
Re 0.570 0.919 0.330
Re 0.084 0.163 0.078
Au 0.746 0.671 0.747
Au 0.912 0.338 0.914
Au 0.579 0.338 0.581
Au 0.912 0.839 0.414
Au 0.246 0.338 0.247
Au 0.746 0.172 0.247
Co has 12 neighbours at 2.68–2.75 Å; Re has 12 neighbours at 2.59–2.91 Å; Au has 12 neighbours at 2.72–2.79 Å.
Volume 14.25 Å³/atom. Energy +3.8 meV/atom.

S46, with 64 atoms in the cell that was calculated:
P1; a 7.022, b 10.446, c 14.025, α 105.2, β 102.5, γ 105.3
Co 0.208 0.664 0.147
Co 0.710 0.664 0.898
Co 0.293 0.831 0.939
Co 0.208 0.665 0.647
Co 0.293 0.831 0.440
Co 0.209 0.164 0.897
Co 0.293 0.331 0.689
Co 0.208 0.164 0.397
Re 0.045 0.830 0.062
Re 0.791 0.581 0.063
Re 0.046 0.584 0.938
Re 0.965 0.662 0.272
Re 0.707 0.911 0.017
Re 0.450 0.913 0.647
Re 0.539 0.831 0.815
Re 0.292 0.582 0.814
Re 0.540 0.580 0.184
Re 0.453 0.662 0.018
Re 0.215 0.915 0.774
Re 0.961 0.913 0.900
Re 0.052 0.835 0.566
Re 0.793 0.580 0.569
Re 0.052 0.584 0.441
Re 0.962 0.662 0.775
Re 0.708 0.917 0.519
Re 0.448 0.911 0.146
Re 0.536 0.834 0.314
Re 0.286 0.584 0.315
Re 0.540 0.579 0.690
Re 0.450 0.662 0.522
Re 0.214 0.915 0.274
Re 0.965 0.919 0.402
Re 0.053 0.335 0.815
Re 0.793 0.078 0.817
Re 0.052 0.083 0.690
Re 0.959 0.156 0.018
Re 0.716 0.418 0.270
Re 0.454 0.417 0.896
Re 0.537 0.335 0.566
Re 0.287 0.080 0.563
Re 0.536 0.075 0.935
Re 0.450 0.161 0.771
Re 0.215 0.418 0.020
Re 0.960 0.421 0.150
Re 0.049 0.335 0.318
Re 0.793 0.079 0.318
Re 0.048 0.077 0.189
Re 0.965 0.162 0.523
Re 0.709 0.421 0.772
Re 0.453 0.415 0.402
Re 0.539 0.335 0.061
Re 0.285 0.075 0.060
Re 0.536 0.076 0.436
Re 0.452 0.157 0.272
Re 0.216 0.416 0.526
Re 0.966 0.420 0.652
Au 0.791 0.831 0.189
Au 0.792 0.831 0.689
Au 0.709 0.664 0.398
Au 0.792 0.330 0.938
Au 0.710 0.165 0.649
Au 0.791 0.331 0.440
Au 0.710 0.164 0.147
Au 0.293 0.331 0.189
Co has 12 neighbours at 2.67–2.75 Å; Re has 12 neighbours at 2.59–2.89 Å; Au has 12 neighbours at 2.72–2.79 Å.
Volume 14.24 Å³/atom. Energy +3.8 meV/atom.

S47, with 64 atoms in the cell that was calculated:
P1; a 9.486, b 10.348, c 10.945, α 105.3, β 90.0, γ 117.3
Co 0.979 0.625 0.906
Co 0.728 0.124 0.781
Co 0.020 0.375 0.594
Co 0.980 0.625 0.406
Co 0.270 0.875 0.219
Co 0.729 0.125 0.281
Co 0.020 0.375 0.094
Co 0.229 0.125 0.031
Re 0.975 0.620 0.655
Re 0.017 0.871 0.596
Re 0.521 0.879 0.592
Re 0.223 0.621 0.785
Re 0.737 0.624 0.778
Re 0.777 0.880 0.721
Re 0.271 0.875 0.973
Re 0.520 0.880 0.848
Re 0.021 0.876 0.844
Re 0.737 0.624 0.534
Re 0.224 0.620 0.525
Re 0.469 0.625 0.907
Re 0.729 0.129 0.532
Re 0.774 0.374 0.971
Re 0.262 0.371 0.968
Re 0.978 0.130 0.662
Re 0.487 0.125 0.653
Re 0.530 0.374 0.593
Re 0.019 0.375 0.845
Re 0.262 0.375 0.723
Re 0.775 0.374 0.717
Re 0.482 0.126 0.912
Re 0.981 0.129 0.906
Re 0.221 0.125 0.786
Re 0.980 0.624 0.156
Re 0.024 0.875 0.096
Re 0.517 0.880 0.095
Re 0.225 0.624 0.282
Re 0.737 0.624 0.278
Re 0.778 0.880 0.220
Re 0.272 0.870 0.463
Re 0.518 0.879 0.345
Re 0.021 0.870 0.338
Re 0.737 0.624 0.035
Re 0.225 0.625 0.030
Re 0.470 0.624 0.405
Re 0.728 0.129 0.033
Re 0.775 0.375 0.470
Re 0.263 0.374 0.465
Re 0.982 0.128 0.159
Re 0.478 0.121 0.154
Re 0.523 0.370 0.093
Re 0.020 0.374 0.342
Re 0.262 0.370 0.218
Re 0.774 0.375 0.217
Re 0.482 0.120 0.405
Re 0.979 0.129 0.402
Re 0.223 0.120 0.276
Au 0.271 0.875 0.719
Au 0.769 0.873 0.969
Au 0.479 0.625 0.657
Au 0.520 0.375 0.844
Au 0.229 0.125 0.532
Au 0.771 0.874 0.468
Au 0.480 0.625 0.156
Au 0.520 0.375 0.344
Co has 12 neighbours at 2.68–2.75 Å; Re has 12 neighbours at 2.59–2.91 Å; Au has 12 neighbours at 2.73–2.80 Å.
Volume 14.24 Å³/atom. Energy +3.8 meV/atom.

S48, with 64 atoms in the cell that was calculated:
P1; a 7.022, b 10.451, c 14.026, α 105.3, β 102.5, γ 105.3
Co 0.708 0.666 0.855
Co 0.207 0.667 0.606
Co 0.790 0.833 0.647
Co 0.708 0.667 0.356
Co 0.790 0.833 0.147
Co 0.208 0.166 0.856
Co 0.291 0.333 0.647
Co 0.208 0.167 0.356
Re 0.543 0.833 0.770
Re 0.291 0.580 0.770
Re 0.542 0.584 0.648
Re 0.463 0.663 0.979
Re 0.715 0.914 0.979
Re 0.457 0.914 0.610
Re 0.039 0.834 0.524
Re 0.791 0.587 0.525
Re 0.038 0.581 0.891
Re 0.952 0.664 0.727
Re 0.205 0.917 0.727
Re 0.951 0.916 0.853
Re 0.551 0.836 0.274
Re 0.293 0.583 0.277
Re 0.550 0.586 0.148
Re 0.462 0.665 0.484
Re 0.717 0.915 0.481
Re 0.461 0.918 0.110
Re 0.034 0.836 0.022
Re 0.784 0.585 0.022
Re 0.043 0.584 0.398
Re 0.950 0.665 0.230
Re 0.206 0.921 0.229
Re 0.953 0.918 0.356
Re 0.050 0.336 0.772
Re 0.791 0.077 0.772
Re 0.046 0.081 0.648
Re 0.956 0.159 0.976
Re 0.214 0.417 0.976
Re 0.964 0.422 0.609
Re 0.535 0.338 0.523
Re 0.283 0.084 0.523
Re 0.537 0.080 0.891
Re 0.448 0.162 0.729
Re 0.707 0.422 0.728
Re 0.453 0.418 0.853
Re 0.048 0.338 0.277
Re 0.793 0.078 0.274
Re 0.042 0.078 0.148
Re 0.965 0.163 0.481
Re 0.215 0.419 0.484
Re 0.955 0.421 0.110
Re 0.538 0.337 0.020
Re 0.282 0.080 0.020
Re 0.539 0.081 0.394
Re 0.451 0.160 0.231
Re 0.714 0.424 0.232
Re 0.456 0.421 0.360
Au 0.292 0.833 0.897
Au 0.293 0.834 0.398
Au 0.208 0.666 0.105
Au 0.792 0.333 0.896
Au 0.707 0.167 0.605
Au 0.791 0.333 0.398
Au 0.707 0.167 0.105
Au 0.290 0.333 0.147
Co has 12 neighbours at 2.67–2.76 Å; Re has 12 neighbours at 2.59–2.88 Å; Au has 12 neighbours at 2.73–2.79 Å.
Volume 14.24 Å³/atom. Energy +3.8 meV/atom.

S49, with 48 atoms in the cell that was calculated:
P1; a 7.017, b 9.482, c 10.349, α 90.0, β 83.2, γ 90.0
Co 0.584 0.748 0.085
Co 0.417 0.082 0.918
Co 0.251 0.248 0.251
Co 0.084 0.582 0.085
Co 0.084 0.082 0.585
Co 0.917 0.248 0.918
Re 0.415 0.577 0.924
Re 0.417 0.496 0.164
Re 0.412 0.998 0.165
Re 0.587 0.837 0.839
Re 0.580 0.329 0.842
Re 0.581 0.251 0.082
Re 0.925 0.251 0.418
Re 0.751 0.998 0.998
Re 0.750 0.496 0.005
Re 0.254 0.839 0.499
Re 0.243 0.329 0.501
Re 0.754 0.080 0.756
Re 0.089 0.081 0.082
Re 0.093 0.000 0.333
Re 0.082 0.493 0.330
Re 0.251 0.330 0.002
Re 0.251 0.834 0.005
Re 0.253 0.752 0.245
Re 0.584 0.756 0.585
Re 0.418 0.999 0.669
Re 0.410 0.493 0.673
Re 0.920 0.831 0.162
Re 0.919 0.334 0.166
Re 0.410 0.079 0.416
Re 0.752 0.578 0.245
Re 0.758 0.494 0.497
Re 0.750 0.997 0.507
Re 0.926 0.328 0.669
Re 0.913 0.840 0.671
Re 0.916 0.752 0.924
Re 0.247 0.248 0.755
Re 0.087 0.492 0.839
Re 0.081 0.002 0.838
Re 0.586 0.333 0.328
Re 0.578 0.834 0.332
Re 0.084 0.573 0.585
Au 0.750 0.582 0.751
Au 0.918 0.748 0.417
Au 0.417 0.582 0.419
Au 0.584 0.249 0.584
Au 0.250 0.748 0.752
Au 0.752 0.082 0.252
Co has 12 neighbours at 2.67–2.75 Å; Re has 12 neighbours at 2.57–2.89 Å; Au has 12 neighbours at 2.73–2.79 Å.
Volume 14.24 Å³/atom. Energy +3.9 meV/atom.

S50, with 64 atoms in the cell that was calculated:
P1; a 7.018, b 10.448, c 14.034, α 110.5, β 95.0, γ 105.2
Co 0.985 0.522 0.190
Co 0.194 0.647 0.482
Co 0.235 0.273 0.941
Co 0.443 0.398 0.233
Co 0.943 0.898 0.732
Co 0.485 0.022 0.190
Co 0.444 0.398 0.732
Co 0.986 0.523 0.691
Re 0.820 0.519 0.356
Re 0.320 0.520 0.108
Re 0.942 0.397 0.982
Re 0.354 0.644 0.313
Re 0.108 0.400 0.314
Re 0.994 0.024 0.940
Re 0.073 0.275 0.109
Re 0.570 0.279 0.859
Re 0.687 0.640 0.228
Re 0.608 0.401 0.066
Re 0.355 0.149 0.066
Re 0.736 0.276 0.193
Re 0.310 0.021 0.858
Re 0.830 0.026 0.611
Re 0.433 0.893 0.479
Re 0.870 0.151 0.815
Re 0.607 0.891 0.812
Re 0.487 0.522 0.441
Re 0.566 0.767 0.608
Re 0.075 0.769 0.357
Re 0.190 0.150 0.734
Re 0.111 0.898 0.566
Re 0.861 0.646 0.567
Re 0.232 0.769 0.690
Re 0.815 0.517 0.854
Re 0.820 0.029 0.110
Re 0.437 0.901 0.982
Re 0.857 0.152 0.312
Re 0.600 0.894 0.312
Re 0.486 0.517 0.940
Re 0.071 0.275 0.613
Re 0.072 0.775 0.853
Re 0.196 0.151 0.228
Re 0.117 0.905 0.065
Re 0.852 0.640 0.065
Re 0.239 0.771 0.193
Re 0.320 0.018 0.356
Re 0.319 0.527 0.609
Re 0.942 0.405 0.483
Re 0.359 0.646 0.810
Re 0.109 0.394 0.814
Re 0.994 0.023 0.445
Re 0.564 0.771 0.110
Re 0.573 0.275 0.354
Re 0.693 0.646 0.729
Re 0.614 0.404 0.568
Re 0.354 0.148 0.568
Re 0.741 0.279 0.695
Au 0.487 0.023 0.691
Au 0.693 0.147 0.981
Au 0.735 0.773 0.440
Au 0.192 0.648 0.982
Au 0.735 0.773 0.941
Au 0.694 0.148 0.483
Au 0.234 0.272 0.440
Au 0.943 0.898 0.233
Co has 12 neighbours at 2.68–2.75 Å; Re has 12 neighbours at 2.59–2.91 Å; Au has 12 neighbours at 2.73–2.79 Å.
Volume 14.24 Å³/atom. Energy +3.9 meV/atom.

S51, with 64 atoms in the cell that was calculated:
P1; a 7.015, b 10.451, c 14.035, α 105.2, β 102.5, γ 105.2
Co 0.293 0.166 0.814
Co 0.292 0.166 0.314
Co 0.376 0.332 0.605
Co 0.793 0.666 0.314
Co 0.876 0.833 0.106
Co 0.793 0.166 0.564
Co 0.377 0.833 0.356
Co 0.293 0.666 0.064
Re 0.129 0.331 0.729
Re 0.374 0.083 0.479
Re 0.128 0.086 0.604
Re 0.043 0.161 0.936
Re 0.299 0.419 0.938
Re 0.041 0.412 0.567
Re 0.132 0.338 0.234
Re 0.867 0.580 0.478
Re 0.625 0.574 0.601
Re 0.044 0.162 0.440
Re 0.299 0.413 0.438
Re 0.540 0.922 0.562
Re 0.627 0.833 0.232
Re 0.878 0.586 0.986
Re 0.631 0.588 0.107
Re 0.540 0.663 0.434
Re 0.792 0.918 0.436
Re 0.543 0.914 0.070
Re 0.629 0.841 0.732
Re 0.369 0.081 0.981
Re 0.129 0.077 0.108
Re 0.543 0.663 0.943
Re 0.801 0.918 0.942
Re 0.044 0.425 0.068
Re 0.126 0.837 0.476
Re 0.369 0.575 0.730
Re 0.127 0.586 0.352
Re 0.536 0.164 0.685
Re 0.791 0.412 0.683
Re 0.043 0.916 0.314
Re 0.622 0.331 0.481
Re 0.376 0.588 0.233
Re 0.133 0.580 0.856
Re 0.038 0.657 0.686
Re 0.298 0.924 0.688
Re 0.043 0.923 0.817
Re 0.624 0.338 0.980
Re 0.877 0.077 0.233
Re 0.623 0.082 0.852
Re 0.044 0.669 0.190
Re 0.294 0.915 0.191
Re 0.533 0.414 0.813
Re 0.130 0.836 0.987
Re 0.875 0.083 0.730
Re 0.623 0.078 0.356
Re 0.536 0.158 0.190
Re 0.800 0.425 0.190
Re 0.539 0.419 0.317
Au 0.875 0.832 0.605
Au 0.376 0.333 0.106
Au 0.793 0.666 0.814
Au 0.376 0.832 0.855
Au 0.292 0.666 0.563
Au 0.876 0.332 0.355
Au 0.793 0.168 0.065
Au 0.876 0.333 0.856
Co has 12 neighbours at 2.67–2.75 Å; Re has 12 neighbours at 2.61–2.92 Å; Au has 12 neighbours at 2.73–2.80 Å.
Volume 14.24 Å³/atom. Energy +4.0 meV/atom.

S52, with 48 atoms in the cell that was calculated:
P1; a 7.021, b 10.350, c 10.443, α 69.1, β 74.8, γ 83.2
Co 0.698 0.694 0.668
Co 0.198 0.694 0.168
Co 0.142 0.639 0.835
Co 0.476 0.973 0.834
Co 0.865 0.361 0.168
Co 0.809 0.305 0.834
Re 0.304 0.801 0.339
Re 0.272 0.532 0.418
Re 0.112 0.363 0.920
Re 0.225 0.971 0.078
Re 0.061 0.798 0.588
Re 0.026 0.530 0.669
Re 0.872 0.860 0.160
Re 0.781 0.528 0.917
Re 0.448 0.694 0.917
Re 0.388 0.644 0.588
Re 0.559 0.804 0.078
Re 0.805 0.801 0.838
Re 0.645 0.141 0.338
Re 0.608 0.860 0.426
Re 0.952 0.690 0.421
Re 0.564 0.312 0.078
Re 0.402 0.133 0.586
Re 0.369 0.858 0.670
Re 0.698 0.195 0.668
Re 0.116 0.858 0.921
Re 0.288 0.022 0.423
Re 0.717 0.970 0.588
Re 0.898 0.144 0.078
Re 0.140 0.137 0.840
Re 0.976 0.473 0.334
Re 0.447 0.196 0.918
Re 0.782 0.026 0.918
Re 0.896 0.639 0.080
Re 0.733 0.472 0.588
Re 0.197 0.200 0.160
Re 0.534 0.530 0.160
Re 0.940 0.199 0.418
Re 0.623 0.357 0.417
Re 0.049 0.311 0.586
Re 0.225 0.476 0.080
Re 0.478 0.475 0.837
Au 0.976 0.973 0.334
Au 0.309 0.305 0.335
Au 0.532 0.027 0.169
Au 0.032 0.027 0.667
Au 0.642 0.639 0.334
Au 0.364 0.362 0.667
Co has 12 neighbours at 2.68–2.74 Å; Re has 12 neighbours at 2.60–2.91 Å; Au has 12 neighbours at 2.73–2.79 Å.
Volume 14.25 Å³/atom. Energy +4.0 meV/atom.

S53, with 48 atoms in the cell that was calculated:
Pm; a 9.491, b 4.387, c 16.428, α 90.0, β 90.0, γ 90.0
Co 1b 0.917 0.500 0.001
Co 1a 0.084 0.000 0.835
Co 1b 0.917 0.500 0.667
Co 1b 0.416 0.500 0.166
Co 1b 0.916 0.500 0.333
Co 1a 0.081 0.000 0.166
Re 1b 0.407 0.500 0.004
Re 1a 0.325 0.000 0.751
Re 1a 0.323 0.000 0.921
Re 1b 0.677 0.500 0.916
Re 1b 0.677 0.500 0.753
Re 1a 0.594 0.000 0.834
Re 1b 0.919 0.500 0.834
Re 1a 0.840 0.000 0.916
Re 1a 0.839 0.000 0.753
Re 1b 0.162 0.500 0.751
Re 1b 0.161 0.500 0.920
Re 1a 0.082 0.000 0.002
Re 1b 0.409 0.500 0.668
Re 1a 0.327 0.000 0.411
Re 1a 0.328 0.000 0.587
Re 1b 0.674 0.500 0.582
Re 1b 0.674 0.500 0.418
Re 1a 0.591 0.000 0.500
Re 1b 0.912 0.500 0.500
Re 1a 0.834 0.000 0.583
Re 1a 0.835 0.000 0.416
Re 1b 0.163 0.500 0.409
Re 1b 0.164 0.500 0.589
Re 1a 0.083 0.000 0.671
Re 1b 0.408 0.500 0.328
Re 1a 0.326 0.000 0.085
Re 1a 0.327 0.000 0.247
Re 1b 0.670 0.500 0.246
Re 1b 0.670 0.500 0.086
Re 1a 0.584 0.000 0.166
Re 1b 0.916 0.500 0.166
Re 1a 0.835 0.000 0.247
Re 1a 0.836 0.000 0.085
Re 1b 0.164 0.500 0.084
Re 1b 0.164 0.500 0.248
Re 1a 0.082 0.000 0.328
Au 1b 0.419 0.500 0.836
Au 1a 0.582 0.000 0.000
Au 1b 0.415 0.500 0.499
Au 1a 0.583 0.000 0.668
Au 1a 0.084 0.000 0.500
Au 1a 0.582 0.000 0.333
Co has 12 neighbours at 2.66–2.75 Å; Re has 12 neighbours at 2.63–2.95 Å; Au has 12 neighbours at 2.72–2.82 Å.
Volume 14.25 Å³/atom. Energy +4.0 meV/atom.

S54, with 48 atoms in the cell that was calculated:
P1; a 7.020, b 9.479, c 10.348, α 90.0, β 96.8, γ 90.0
Co 0.996 0.914 0.998
Co 0.662 0.914 0.331
Co 0.163 0.080 0.331
Co 0.162 0.581 0.831
Co 0.996 0.414 0.498
Co 0.328 0.914 0.664
Re 0.491 0.588 0.995
Re 0.493 0.670 0.750
Re 0.485 0.163 0.742
Re 0.671 0.326 0.085
Re 0.661 0.831 0.080
Re 0.662 0.908 0.831
Re 0.999 0.410 0.995
Re 0.838 0.163 0.919
Re 0.831 0.670 0.911
Re 0.326 0.829 0.913
Re 0.320 0.330 0.910
Re 0.833 0.080 0.167
Re 0.159 0.586 0.334
Re 0.165 0.670 0.078
Re 0.154 0.161 0.082
Re 0.327 0.325 0.418
Re 0.326 0.834 0.413
Re 0.326 0.912 0.168
Re 0.667 0.407 0.334
Re 0.499 0.161 0.254
Re 0.491 0.672 0.246
Re 0.998 0.834 0.250
Re 0.993 0.325 0.251
Re 0.491 0.080 0.496
Re 0.836 0.584 0.663
Re 0.835 0.668 0.417
Re 0.829 0.163 0.411
Re 0.003 0.332 0.747
Re 0.997 0.828 0.748
Re 0.998 0.911 0.495
Re 0.321 0.411 0.664
Re 0.167 0.164 0.579
Re 0.157 0.666 0.583
Re 0.664 0.830 0.582
Re 0.661 0.327 0.576
Re 0.162 0.081 0.831
Au 0.829 0.580 0.164
Au 0.662 0.414 0.831
Au 0.495 0.081 0.998
Au 0.496 0.580 0.498
Au 0.330 0.414 0.165
Au 0.829 0.081 0.665
Co has 12 neighbours at 2.68–2.75 Å; Re has 12 neighbours at 2.60–2.91 Å; Au has 12 neighbours at 2.73–2.79 Å.
Volume 14.24 Å³/atom. Energy +4.0 meV/atom.

S55, with 48 atoms in the cell that was calculated:
P1; a 7.017, b 10.353, c 10.443, α 69.1, β 74.8, γ 83.2
Co 0.696 0.686 0.669
Co 0.641 0.630 0.336
Co 0.197 0.686 0.169
Co 0.140 0.630 0.836
Co 0.363 0.353 0.669
Co 0.307 0.297 0.336
Re 0.307 0.789 0.340
Re 0.438 0.192 0.919
Re 0.609 0.355 0.422
Re 0.891 0.633 0.085
Re 0.059 0.789 0.588
Re 0.201 0.191 0.166
Re 0.525 0.522 0.169
Re 0.280 0.519 0.419
Re 0.122 0.356 0.916
Re 0.548 0.303 0.085
Re 0.230 0.467 0.085
Re 0.470 0.467 0.835
Re 0.633 0.131 0.342
Re 0.607 0.846 0.425
Re 0.946 0.680 0.421
Re 0.061 0.304 0.580
Re 0.395 0.136 0.581
Re 0.365 0.846 0.666
Re 0.865 0.846 0.168
Re 0.777 0.526 0.917
Re 0.285 0.019 0.422
Re 0.717 0.962 0.584
Re 0.559 0.789 0.088
Re 0.807 0.790 0.839
Re 0.143 0.133 0.839
Re 0.945 0.192 0.421
Re 0.446 0.681 0.921
Re 0.391 0.629 0.586
Re 0.900 0.128 0.082
Re 0.695 0.192 0.662
Re 0.034 0.523 0.666
Re 0.108 0.847 0.924
Re 0.787 0.013 0.923
Re 0.218 0.962 0.085
Re 0.724 0.467 0.582
Re 0.977 0.467 0.338
Au 0.974 0.964 0.336
Au 0.862 0.353 0.169
Au 0.475 0.964 0.836
Au 0.029 0.019 0.670
Au 0.807 0.297 0.836
Au 0.530 0.019 0.169
Co has 12 neighbours at 2.67–2.74 Å; Re has 12 neighbours at 2.57–2.89 Å; Au has 12 neighbours at 2.73–2.78 Å.
Volume 14.24 Å³/atom. Energy +4.0 meV/atom.

S56, with 48 atoms in the cell that was calculated:
P2; a 7.015, b 9.483, c 10.352, α 90.0, β 96.8, γ 90.0
Co 1a 0.000 0.259 0.000
Co 2e 0.833 0.925 0.167
Co 1b 0.000 0.759 0.500
Co 1c 0.500 0.425 0.000
Co 1d 0.500 0.925 0.500
Re 2e 0.168 0.428 0.839
Re 2e 0.829 0.516 0.415
Re 2e 0.165 0.011 0.082
Re 2e 0.997 0.169 0.753
Re 2e 0.671 0.760 0.335
Re 2e 0.507 0.511 0.248
Re 2e 0.329 0.167 0.414
Re 2e 0.009 0.678 0.750
Re 1c 0.500 0.932 0.000
Re 2e 0.164 0.927 0.336
Re 2e 0.499 0.009 0.249
Re 2e 0.333 0.173 0.921
Re 2e 0.332 0.255 0.161
Re 1b 0.000 0.249 0.500
Re 2e 0.164 0.004 0.582
Re 2e 0.836 0.507 0.922
Re 2e 0.336 0.679 0.423
Re 2e 0.673 0.673 0.086
Re 1a 0.000 0.758 0.000
Re 1d 0.500 0.433 0.500
Au 2e 0.834 0.425 0.667
Au 2e 0.667 0.259 0.334
Au 2e 0.667 0.758 0.833
Co has 12 neighbours at 2.69–2.75 Å; Re has 12 neighbours at 2.59–2.90 Å; Au has 12 neighbours at 2.73–2.79 Å.
Volume 14.25 Å³/atom. Energy +4.0 meV/atom.

S57, with 64 atoms in the cell that was calculated:
P1; a 7.021, b 10.447, c 14.030, α 105.2, β 102.5, γ 105.3
Co 0.709 0.667 0.856
Co 0.207 0.667 0.606
Co 0.790 0.834 0.647
Co 0.206 0.667 0.105
Co 0.208 0.167 0.856
Co 0.291 0.334 0.648
Co 0.207 0.167 0.356
Co 0.291 0.334 0.148
Re 0.544 0.833 0.771
Re 0.290 0.581 0.771
Re 0.541 0.584 0.649
Re 0.454 0.660 0.978
Re 0.714 0.916 0.976
Re 0.457 0.916 0.611
Re 0.044 0.837 0.528
Re 0.792 0.586 0.528
Re 0.041 0.583 0.896
Re 0.952 0.665 0.729
Re 0.206 0.918 0.729
Re 0.952 0.917 0.854
Re 0.537 0.837 0.272
Re 0.284 0.579 0.270
Re 0.534 0.578 0.143
Re 0.458 0.664 0.485
Re 0.716 0.920 0.484
Re 0.450 0.917 0.109
Re 0.040 0.834 0.022
Re 0.789 0.582 0.022
Re 0.048 0.582 0.399
Re 0.957 0.660 0.227
Re 0.212 0.920 0.229
Re 0.958 0.924 0.360
Re 0.050 0.338 0.774
Re 0.792 0.078 0.774
Re 0.046 0.083 0.649
Re 0.963 0.163 0.980
Re 0.213 0.418 0.981
Re 0.964 0.423 0.611
Re 0.535 0.339 0.524
Re 0.284 0.086 0.524
Re 0.538 0.081 0.892
Re 0.448 0.164 0.730
Re 0.706 0.423 0.730
Re 0.452 0.419 0.854
Re 0.050 0.337 0.274
Re 0.791 0.083 0.276
Re 0.049 0.085 0.147
Re 0.964 0.166 0.482
Re 0.215 0.419 0.484
Re 0.963 0.421 0.109
Re 0.534 0.336 0.022
Re 0.282 0.085 0.022
Re 0.538 0.083 0.394
Re 0.448 0.165 0.230
Re 0.706 0.418 0.227
Re 0.449 0.416 0.356
Au 0.292 0.834 0.898
Au 0.709 0.667 0.356
Au 0.291 0.834 0.399
Au 0.790 0.834 0.148
Au 0.790 0.333 0.897
Au 0.707 0.168 0.606
Au 0.790 0.335 0.398
Au 0.707 0.166 0.105
Co has 12 neighbours at 2.67–2.75 Å; Re has 12 neighbours at 2.59–2.90 Å; Au has 12 neighbours at 2.73–2.79 Å.
Volume 14.24 Å³/atom. Energy +4.1 meV/atom.

S58, with 64 atoms in the cell that was calculated:
P1; a 7.025, b 10.449, c 14.024, α 110.5, β 95.1, γ 105.3
Co 0.148 0.186 0.854
Co 0.399 0.936 0.604
Co 0.647 0.687 0.355
Co 0.357 0.311 0.146
Co 0.648 0.686 0.854
Co 0.356 0.311 0.646
Co 0.148 0.186 0.355
Co 0.857 0.811 0.146
Re 0.232 0.936 0.772
Re 0.480 0.187 0.769
Re 0.109 0.064 0.646
Re 0.517 0.314 0.979
Re 0.266 0.063 0.980
Re 0.158 0.690 0.608
Re 0.480 0.685 0.521
Re 0.733 0.937 0.521
Re 0.855 0.308 0.891
Re 0.774 0.065 0.728
Re 0.516 0.807 0.728
Re 0.905 0.937 0.858
Re 0.723 0.434 0.272
Re 0.982 0.693 0.273
Re 0.603 0.563 0.147
Re 0.025 0.817 0.478
Re 0.761 0.557 0.476
Re 0.650 0.188 0.109
Re 0.988 0.183 0.022
Re 0.239 0.435 0.021
Re 0.356 0.811 0.396
Re 0.282 0.563 0.228
Re 0.023 0.305 0.228
Re 0.401 0.434 0.353
Re 0.723 0.434 0.772
Re 0.984 0.691 0.775
Re 0.597 0.559 0.647
Re 0.017 0.814 0.980
Re 0.765 0.562 0.979
Re 0.645 0.185 0.608
Re 0.987 0.183 0.521
Re 0.238 0.434 0.521
Re 0.355 0.808 0.892
Re 0.280 0.562 0.728
Re 0.023 0.305 0.728
Re 0.402 0.433 0.853
Re 0.224 0.934 0.273
Re 0.481 0.192 0.272
Re 0.103 0.063 0.147
Re 0.516 0.314 0.479
Re 0.268 0.061 0.481
Re 0.150 0.689 0.110
Re 0.488 0.683 0.021
Re 0.740 0.935 0.022
Re 0.854 0.308 0.391
Re 0.781 0.063 0.228
Re 0.524 0.805 0.228
Re 0.902 0.934 0.354
Au 0.607 0.062 0.897
Au 0.857 0.810 0.646
Au 0.104 0.561 0.396
Au 0.899 0.436 0.104
Au 0.106 0.561 0.897
Au 0.898 0.436 0.604
Au 0.606 0.062 0.396
Au 0.399 0.936 0.104
Co has 12 neighbours at 2.68–2.75 Å; Re has 12 neighbours at 2.59–2.89 Å; Au has 12 neighbours at 2.73–2.78 Å.
Volume 14.24 Å³/atom. Energy +4.1 meV/atom.

S59, with 48 atoms in the cell that was calculated:
Pmmn (origin choice 1); a 4.383, b 5.481, c 28.484, α 90.0, β 90.0, γ 90.0
Co 2a 0.000 0.000 0.694
Co 2b 0.500 0.000 0.972
Co 2a 0.000 0.000 0.362
Re 2b 0.000 0.500 0.864
Re 4e 0.500 0.255 0.892
Re 4e 0.000 0.759 0.775
Re 2b 0.500 0.000 0.802
Re 2b 0.000 0.500 0.694
Re 4e 0.500 0.249 0.719
Re 4e 0.000 0.255 0.946
Re 2a 0.500 0.500 0.973
Re 2a 0.000 0.000 0.531
Re 4e 0.500 0.755 0.559
Re 2b 0.000 0.500 0.360
Re 4e 0.500 0.254 0.387
Au 2a 0.000 0.000 0.861
Au 2a 0.500 0.500 0.806
Au 2b 0.000 0.500 0.527
Co has 12 neighbours at 2.65–2.74 Å; Re has 12 neighbours at 2.64–2.93 Å; Au has 12 neighbours at 2.74–2.83 Å.
Volume 14.26 Å³/atom. Energy +4.2 meV/atom.

S60, with 64 atoms in the cell that was calculated:
P1; a 7.022, b 10.444, c 14.033, α 105.2, β 102.5, γ 105.3
Co 0.792 0.834 0.190
Co 0.293 0.833 0.940
Co 0.208 0.666 0.648
Co 0.292 0.833 0.440
Co 0.209 0.167 0.898
Co 0.293 0.333 0.690
Co 0.208 0.166 0.398
Co 0.791 0.333 0.440
Re 0.046 0.840 0.067
Re 0.787 0.585 0.068
Re 0.050 0.584 0.935
Re 0.959 0.668 0.275
Re 0.710 0.917 0.023
Re 0.449 0.915 0.647
Re 0.535 0.836 0.815
Re 0.286 0.582 0.812
Re 0.549 0.585 0.187
Re 0.459 0.667 0.022
Re 0.214 0.918 0.774
Re 0.965 0.921 0.901
Re 0.051 0.837 0.566
Re 0.792 0.577 0.566
Re 0.047 0.582 0.442
Re 0.965 0.663 0.771
Re 0.709 0.920 0.520
Re 0.459 0.918 0.149
Re 0.546 0.840 0.317
Re 0.285 0.584 0.320
Re 0.536 0.577 0.685
Re 0.449 0.663 0.523
Re 0.210 0.920 0.276
Re 0.962 0.921 0.399
Re 0.051 0.336 0.815
Re 0.792 0.081 0.818
Re 0.051 0.085 0.689
Re 0.959 0.160 0.020
Re 0.717 0.419 0.276
Re 0.450 0.415 0.896
Re 0.538 0.335 0.563
Re 0.285 0.082 0.563
Re 0.535 0.078 0.936
Re 0.449 0.163 0.771
Re 0.215 0.416 0.019
Re 0.955 0.421 0.153
Re 0.045 0.336 0.321
Re 0.794 0.082 0.318
Re 0.045 0.078 0.191
Re 0.961 0.166 0.521
Re 0.709 0.418 0.768
Re 0.457 0.415 0.403
Re 0.539 0.337 0.063
Re 0.286 0.079 0.062
Re 0.540 0.082 0.437
Re 0.459 0.163 0.277
Re 0.209 0.416 0.524
Re 0.961 0.419 0.647
Au 0.209 0.666 0.148
Au 0.710 0.667 0.897
Au 0.791 0.833 0.689
Au 0.708 0.667 0.399
Au 0.793 0.334 0.940
Au 0.709 0.166 0.648
Au 0.710 0.167 0.148
Au 0.292 0.334 0.191
Co has 12 neighbours at 2.67–2.75 Å; Re has 12 neighbours at 2.59–2.90 Å; Au has 12 neighbours at 2.73–2.79 Å.
Volume 14.24 Å³/atom. Energy +4.2 meV/atom.

S61, with 48 atoms in the cell that was calculated:
P1; a 7.022, b 10.350, c 10.443, α 69.1, β 74.8, γ 83.3
Co 0.029 0.028 0.667
Co 0.473 0.972 0.834
Co 0.529 0.029 0.167
Co 0.807 0.306 0.834
Co 0.863 0.361 0.167
Co 0.140 0.639 0.834
Re 0.309 0.808 0.337
Re 0.271 0.530 0.421
Re 0.447 0.694 0.917
Re 0.561 0.305 0.079
Re 0.064 0.806 0.587
Re 0.358 0.864 0.668
Re 0.860 0.867 0.158
Re 0.111 0.865 0.913
Re 0.779 0.029 0.916
Re 0.380 0.644 0.585
Re 0.889 0.142 0.079
Re 0.136 0.135 0.837
Re 0.640 0.139 0.334
Re 0.603 0.867 0.417
Re 0.952 0.690 0.421
Re 0.889 0.639 0.077
Re 0.393 0.132 0.587
Re 0.699 0.192 0.668
Re 0.029 0.527 0.668
Re 0.446 0.193 0.920
Re 0.284 0.025 0.420
Re 0.719 0.978 0.586
Re 0.223 0.471 0.077
Re 0.471 0.470 0.840
Re 0.969 0.468 0.337
Re 0.780 0.526 0.920
Re 0.110 0.360 0.920
Re 0.228 0.978 0.077
Re 0.733 0.467 0.585
Re 0.198 0.197 0.160
Re 0.537 0.528 0.159
Re 0.939 0.195 0.420
Re 0.621 0.356 0.417
Re 0.047 0.303 0.587
Re 0.562 0.811 0.077
Re 0.809 0.809 0.836
Au 0.973 0.972 0.334
Au 0.195 0.695 0.167
Au 0.307 0.307 0.334
Au 0.363 0.361 0.667
Au 0.640 0.639 0.334
Au 0.696 0.695 0.667
Co has 12 neighbours at 2.68–2.74 Å; Re has 12 neighbours at 2.61–2.90 Å; Au has 12 neighbours at 2.73–2.79 Å.
Volume 14.25 Å³/atom. Energy +4.2 meV/atom.

S62, with 48 atoms in the cell that was calculated:
P-1; a 7.024, b 10.345, c 10.450, α 69.1, β 74.7, γ 83.1
Co 2i 0.028 0.527 0.667
Co 2i 0.306 0.805 0.333
Co 2i 0.194 0.194 0.166
Re 2i 0.979 0.972 0.337
Re 2i 0.104 0.363 0.919
Re 2i 0.274 0.528 0.420
Re 2i 0.889 0.145 0.081
Re 2i 0.389 0.637 0.578
Re 2i 0.195 0.694 0.166
Re 2i 0.521 0.028 0.164
Re 2i 0.946 0.692 0.420
Re 2i 0.787 0.529 0.914
Re 2i 0.551 0.809 0.081
Re 2i 0.230 0.972 0.086
Re 2i 0.130 0.638 0.836
Re 2i 0.296 0.304 0.337
Re 2i 0.270 0.028 0.415
Re 2i 0.612 0.855 0.419
Re 2i 0.443 0.699 0.919
Re 2i 0.949 0.196 0.418
Re 2i 0.363 0.363 0.660
Au 2i 0.639 0.138 0.334
Au 2i 0.861 0.862 0.167
Au 2i 0.472 0.474 0.833
Co has 12 neighbours at 2.69–2.74 Å; Re has 12 neighbours at 2.59–2.83 Å; Au has 12 neighbours at 2.73–2.78 Å.
Volume 14.25 Å³/atom. Energy +4.2 meV/atom.

S63, with 64 atoms in the cell that was calculated:
P1; a 10.346, b 10.351, c 10.947, α 105.3, β 105.3, γ 116.1
Co 0.277 0.396 0.419
Co 0.735 0.605 0.086
Co 0.027 0.645 0.419
Co 0.235 0.104 0.086
Co 0.985 0.354 0.586
Co 0.485 0.854 0.086
Co 0.735 0.604 0.586
Co 0.027 0.646 0.919
Re 0.985 0.355 0.339
Re 0.027 0.150 0.416
Re 0.524 0.639 0.667
Re 0.235 0.604 0.335
Re 0.735 0.104 0.093
Re 0.784 0.897 0.671
Re 0.282 0.397 0.175
Re 0.524 0.638 0.416
Re 0.031 0.145 0.174
Re 0.738 0.108 0.333
Re 0.231 0.600 0.585
Re 0.478 0.847 0.328
Re 0.735 0.599 0.335
Re 0.778 0.402 0.917
Re 0.273 0.892 0.165
Re 0.985 0.850 0.330
Re 0.489 0.357 0.093
Re 0.528 0.147 0.170
Re 0.027 0.650 0.170
Re 0.269 0.888 0.412
Re 0.777 0.400 0.175
Re 0.493 0.363 0.836
Re 0.988 0.853 0.088
Re 0.229 0.096 0.836
Re 0.981 0.355 0.831
Re 0.028 0.141 0.916
Re 0.527 0.645 0.169
Re 0.234 0.608 0.834
Re 0.743 0.112 0.592
Re 0.778 0.896 0.170
Re 0.278 0.402 0.667
Re 0.526 0.646 0.919
Re 0.024 0.146 0.671
Re 0.740 0.109 0.832
Re 0.238 0.611 0.089
Re 0.477 0.847 0.836
Re 0.735 0.601 0.835
Re 0.780 0.399 0.419
Re 0.269 0.887 0.669
Re 0.989 0.852 0.835
Re 0.488 0.363 0.589
Re 0.535 0.155 0.673
Re 0.027 0.645 0.669
Re 0.273 0.891 0.919
Re 0.781 0.401 0.673
Re 0.485 0.357 0.335
Re 0.985 0.848 0.589
Re 0.230 0.103 0.330
Au 0.985 0.354 0.085
Au 0.777 0.896 0.420
Au 0.486 0.856 0.586
Au 0.528 0.146 0.919
Au 0.277 0.395 0.919
Au 0.777 0.897 0.919
Au 0.526 0.146 0.419
Au 0.236 0.104 0.586
Co has 12 neighbours at 2.68–2.74 Å; Re has 12 neighbours at 2.59–2.90 Å; Au has 12 neighbours at 2.73–2.79 Å.
Volume 14.25 Å³/atom. Energy +4.3 meV/atom.

S64, with 48 atoms in the cell that was calculated:
P1; a 7.020, b 9.479, c 10.349, α 90.0, β 83.1, γ 90.0
Co 0.002 0.081 0.992
Co 0.500 0.414 0.492
Co 0.668 0.081 0.660
Co 0.168 0.414 0.160
Co 0.167 0.914 0.659
Co 0.335 0.581 0.826
Re 0.499 0.911 0.499
Re 0.501 0.830 0.739
Re 0.496 0.329 0.741
Re 0.669 0.667 0.903
Re 0.667 0.165 0.909
Re 0.673 0.088 0.156
Re 0.009 0.584 0.992
Re 0.844 0.831 0.070
Re 0.838 0.326 0.078
Re 0.339 0.665 0.579
Re 0.335 0.165 0.580
Re 0.839 0.915 0.823
Re 0.164 0.911 0.156
Re 0.174 0.829 0.411
Re 0.167 0.329 0.410
Re 0.333 0.169 0.071
Re 0.327 0.662 0.075
Re 0.334 0.580 0.326
Re 0.660 0.584 0.659
Re 0.502 0.330 0.242
Re 0.493 0.826 0.247
Re 0.004 0.161 0.741
Re 0.003 0.670 0.746
Re 0.494 0.411 0.991
Re 0.835 0.408 0.326
Re 0.833 0.325 0.573
Re 0.831 0.833 0.583
Re 0.010 0.663 0.238
Re 0.998 0.169 0.240
Re 0.000 0.084 0.499
Re 0.332 0.084 0.823
Re 0.174 0.329 0.910
Re 0.163 0.830 0.906
Re 0.671 0.169 0.412
Re 0.658 0.663 0.414
Re 0.176 0.410 0.660
Au 0.835 0.414 0.825
Au 0.669 0.581 0.158
Au 0.501 0.914 0.993
Au 0.335 0.080 0.325
Au 0.999 0.580 0.493
Au 0.834 0.914 0.326
Co has 12 neighbours at 2.68–2.74 Å; Re has 12 neighbours at 2.59–2.90 Å; Au has 12 neighbours at 2.73–2.78 Å.
Volume 14.24 Å³/atom. Energy +4.4 meV/atom.

S65, with 48 atoms in the cell that was calculated:
P1; a 7.021, b 10.348, c 10.449, α 69.1, β 74.7, γ 83.2
Co 0.194 0.694 0.167
Co 0.305 0.305 0.334
Co 0.527 0.027 0.167
Co 0.471 0.972 0.834
Co 0.026 0.027 0.668
Co 0.806 0.305 0.834
Re 0.803 0.810 0.837
Re 0.770 0.526 0.919
Re 0.281 0.030 0.418
Re 0.225 0.972 0.080
Re 0.554 0.808 0.081
Re 0.521 0.528 0.164
Re 0.863 0.863 0.160
Re 0.943 0.195 0.423
Re 0.611 0.354 0.420
Re 0.888 0.645 0.082
Re 0.731 0.466 0.584
Re 0.978 0.471 0.337
Re 0.305 0.806 0.333
Re 0.271 0.527 0.415
Re 0.446 0.696 0.922
Re 0.551 0.303 0.083
Re 0.062 0.808 0.582
Re 0.025 0.525 0.664
Re 0.359 0.868 0.665
Re 0.110 0.865 0.919
Re 0.953 0.690 0.416
Re 0.381 0.644 0.580
Re 0.889 0.136 0.078
Re 0.135 0.135 0.837
Re 0.474 0.466 0.841
Re 0.445 0.191 0.921
Re 0.777 0.028 0.917
Re 0.050 0.303 0.584
Re 0.230 0.471 0.086
Re 0.203 0.195 0.164
Re 0.698 0.191 0.668
Re 0.600 0.866 0.417
Re 0.111 0.353 0.920
Re 0.718 0.978 0.586
Re 0.389 0.135 0.583
Re 0.630 0.137 0.338
Au 0.639 0.638 0.334
Au 0.362 0.361 0.667
Au 0.970 0.973 0.334
Au 0.693 0.695 0.666
Au 0.139 0.637 0.834
Au 0.861 0.360 0.168
Co has 12 neighbours at 2.68–2.74 Å; Re has 12 neighbours at 2.59–2.89 Å; Au has 12 neighbours at 2.73–2.79 Å.
Volume 14.24 Å³/atom. Energy +4.4 meV/atom.

S66, with 32 atoms in the cell that was calculated:
P-6m2; a 10.957, b 10.957, c 4.386, α 90.0, β 90.0, γ 120.0
Co 3k 0.667 0.833 0.500
Co 1a 0.000 0.000 0.000
Re 3j 0.251 0.749 0.000
Re 6m 0.919 0.326 0.500
Re 3k 0.165 0.082 0.500
Re 6l 0.000 0.756 0.000
Re 3j 0.755 0.245 0.000
Re 3k 0.414 0.827 0.500
Au 3j 0.999 0.500 0.000
Au 1f 0.667 0.333 0.500
Co has 12 neighbours at 2.67–2.74 Å; Re has 12 neighbours at 2.64–2.94 Å; Au has 12 neighbours at 2.74–2.81 Å.
Volume 14.25 Å³/atom. Energy +4.4 meV/atom.

S67, with 32 atoms in the cell that was calculated:
Amm2; a 5.476, b 8.783, c 18.955, α 90.0, β 90.0, γ 90.0
Co 2b 0.500 0.500 0.292
Co 2a 0.000 0.000 0.041
Co 4e 0.500 0.248 0.458
Re 4e 0.500 0.254 0.206
Re 4c 0.738 0.500 0.167
Re 4c 0.750 0.500 0.417
Re 8f 0.250 0.745 0.337
Re 8f 0.259 0.755 0.081
Re 2b 0.500 0.500 0.042
Re 2a 0.000 0.000 0.296
Re 4c 0.248 0.000 0.417
Re 4c 0.257 0.000 0.162
Re 4d 0.000 0.745 0.457
Re 2b 0.500 0.000 0.040
Re 2a 0.000 0.500 0.296
Au 4d 0.000 0.751 0.208
Au 2b 0.500 0.000 0.291
Au 2a 0.000 0.500 0.042
Co has 12 neighbours at 2.68–2.74 Å; Re has 12 neighbours at 2.61–2.90 Å; Au has 12 neighbours at 2.74–2.79 Å.
Volume 14.25 Å³/atom. Energy +4.5 meV/atom.

S68, with 48 atoms in the cell that was calculated:
P1; a 7.020, b 9.479, c 10.349, α 90.0, β 96.9, γ 90.0
Co 0.424 0.256 0.085
Co 0.591 0.923 0.918
Co 0.590 0.423 0.419
Co 0.757 0.756 0.252
Co 0.924 0.423 0.085
Co 0.923 0.923 0.585
Re 0.592 0.426 0.925
Re 0.591 0.506 0.169
Re 0.596 0.008 0.167
Re 0.421 0.168 0.838
Re 0.434 0.673 0.840
Re 0.432 0.752 0.085
Re 0.083 0.753 0.418
Re 0.259 0.011 0.999
Re 0.261 0.505 0.008
Re 0.751 0.170 0.498
Re 0.761 0.672 0.499
Re 0.257 0.929 0.752
Re 0.916 0.926 0.086
Re 0.915 0.005 0.334
Re 0.921 0.509 0.333
Re 0.753 0.672 0.005
Re 0.757 0.172 0.006
Re 0.753 0.256 0.249
Re 0.427 0.253 0.581
Re 0.590 0.007 0.668
Re 0.597 0.509 0.667
Re 0.088 0.175 0.162
Re 0.089 0.667 0.172
Re 0.598 0.926 0.417
Re 0.260 0.425 0.249
Re 0.256 0.508 0.495
Re 0.258 0.008 0.506
Re 0.081 0.673 0.664
Re 0.095 0.166 0.670
Re 0.092 0.253 0.924
Re 0.757 0.756 0.752
Re 0.917 0.509 0.837
Re 0.925 0.007 0.837
Re 0.426 0.667 0.331
Re 0.432 0.175 0.334
Re 0.919 0.430 0.582
Au 0.257 0.423 0.751
Au 0.090 0.256 0.417
Au 0.423 0.756 0.584
Au 0.092 0.756 0.920
Au 0.758 0.257 0.752
Au 0.257 0.923 0.252
Co has 12 neighbours at 2.67–2.74 Å; Re has 12 neighbours at 2.58–2.90 Å; Au has 12 neighbours at 2.73–2.78 Å.
Volume 14.24 Å³/atom. Energy +4.5 meV/atom.

S69, with 48 atoms in the cell that was calculated:
P1; a 7.020, b 10.348, c 10.445, α 69.1, β 74.7, γ 83.2
Co 0.973 0.974 0.332
Co 0.694 0.697 0.665
Co 0.638 0.640 0.332
Co 0.528 0.030 0.165
Co 0.472 0.974 0.832
Co 0.306 0.308 0.332
Re 0.308 0.810 0.334
Re 0.769 0.535 0.915
Re 0.612 0.362 0.415
Re 0.222 0.978 0.082
Re 0.056 0.807 0.576
Re 0.528 0.530 0.165
Re 0.856 0.865 0.166
Re 0.277 0.532 0.415
Re 0.452 0.698 0.913
Re 0.878 0.646 0.083
Re 0.560 0.810 0.082
Re 0.797 0.807 0.835
Re 0.635 0.136 0.335
Re 0.611 0.863 0.414
Re 0.941 0.698 0.417
Re 0.054 0.312 0.574
Re 0.396 0.139 0.578
Re 0.370 0.865 0.661
Re 0.199 0.193 0.167
Re 0.109 0.867 0.918
Re 0.282 0.029 0.412
Re 0.718 0.973 0.580
Re 0.891 0.133 0.085
Re 0.142 0.136 0.839
Re 0.474 0.476 0.835
Re 0.943 0.196 0.415
Re 0.774 0.024 0.921
Re 0.393 0.647 0.576
Re 0.231 0.469 0.083
Re 0.692 0.194 0.661
Re 0.026 0.536 0.657
Re 0.440 0.191 0.921
Re 0.118 0.357 0.920
Re 0.547 0.306 0.085
Re 0.727 0.480 0.576
Re 0.970 0.472 0.337
Au 0.193 0.697 0.165
Au 0.807 0.307 0.831
Au 0.028 0.030 0.665
Au 0.138 0.641 0.832
Au 0.360 0.364 0.666
Au 0.861 0.363 0.164
Co has 12 neighbours at 2.68–2.75 Å; Re has 12 neighbours at 2.60–2.91 Å; Au has 12 neighbours at 2.72–2.79 Å.
Volume 14.25 Å³/atom. Energy +4.6 meV/atom.

S70, with 32 atoms in the cell that was calculated:
Amm2; a 5.477, b 8.782, c 18.955, α 90.0, β 90.0, γ 90.0
Co 2a 0.000 0.000 0.296
Co 2b 0.500 0.000 0.047
Co 4d 0.000 0.751 0.463
Re 4d 0.000 0.755 0.211
Re 4c 0.242 0.000 0.170
Re 4c 0.248 0.000 0.420
Re 8f 0.749 0.755 0.342
Re 8f 0.759 0.755 0.087
Re 2a 0.000 0.000 0.046
Re 2b 0.500 0.000 0.300
Re 4e 0.500 0.745 0.462
Re 4c 0.239 0.500 0.169
Re 4c 0.254 0.500 0.424
Re 2a 0.000 0.500 0.046
Re 2b 0.500 0.500 0.302
Au 4e 0.500 0.749 0.213
Au 2a 0.000 0.500 0.297
Au 2b 0.500 0.500 0.046
Co has 12 neighbours at 2.68–2.74 Å; Re has 12 neighbours at 2.62–2.89 Å; Au has 12 neighbours at 2.73–2.79 Å.
Volume 14.25 Å³/atom. Energy +4.9 meV/atom.

S71, with 16 atoms in the cell that was calculated:
Pmma; a 4.389, b 5.488, c 9.462, α 90.0, β 90.0, γ 90.0
Co 2f 0.250 0.500 0.834
Re 2e 0.750 0.000 0.159
Re 2f 0.750 0.500 0.668
Re 4k 0.250 0.253 0.079
Re 4k 0.250 0.736 0.584
Au 2e 0.750 0.000 0.666
Co has 12 neighbours at 2.69–2.74 Å; Re has 12 neighbours at 2.59–2.90 Å; Au has 12 neighbours at 2.74–2.78 Å.
Volume 14.25 Å³/atom. Energy +5.0 meV/atom.

S72, with 64 atoms in the cell that was calculated:
P-1; a 7.017, b 10.455, c 14.030, α 105.3, β 102.5, γ 105.2
Co 2i 0.291 0.083 0.020
Co 2i 0.709 0.416 0.229
Co 2i 0.791 0.083 0.771
Co 2i 0.208 0.417 0.479
Re 2i 0.547 0.085 0.899
Re 2i 0.954 0.916 0.856
Re 2i 0.042 0.825 0.517
Re 2i 0.716 0.663 0.354
Re 2i 0.460 0.168 0.734
Re 2i 0.293 0.833 0.898
Re 2i 0.049 0.592 0.896
Re 2i 0.542 0.336 0.517
Re 2i 0.209 0.167 0.855
Re 2i 0.956 0.668 0.231
Re 2i 0.292 0.327 0.147
Re 2i 0.960 0.910 0.350
Re 2i 0.045 0.838 0.020
Re 2i 0.453 0.168 0.228
Re 2i 0.039 0.582 0.397
Re 2i 0.451 0.413 0.852
Re 2i 0.543 0.327 0.022
Re 2i 0.958 0.668 0.730
Re 2i 0.209 0.663 0.603
Re 2i 0.785 0.830 0.648
Re 2i 0.461 0.414 0.355
Re 2i 0.715 0.169 0.605
Re 2i 0.785 0.325 0.896
Re 2i 0.538 0.088 0.394
Au 2i 0.792 0.582 0.019
Au 2i 0.208 0.917 0.729
Au 2i 0.292 0.583 0.270
Au 2i 0.709 0.916 0.478
Co has 12 neighbours at 2.68–2.74 Å; Re has 12 neighbours at 2.60–2.92 Å; Au has 12 neighbours at 2.73–2.79 Å.
Volume 14.25 Å³/atom. Energy +5.1 meV/atom.

S73, with 48 atoms in the cell that was calculated:
P1; a 7.016, b 9.481, c 10.352, α 90.0, β 83.2, γ 90.0
Co 0.748 0.584 0.502
Co 0.248 0.417 0.502
Co 0.582 0.917 0.335
Co 0.082 0.583 0.834
Co 0.582 0.417 0.834
Co 0.916 0.917 0.668
Re 0.587 0.909 0.831
Re 0.248 0.830 0.257
Re 0.585 0.338 0.584
Re 0.412 0.174 0.919
Re 0.082 0.666 0.585
Re 0.081 0.587 0.341
Re 0.079 0.088 0.831
Re 0.246 0.338 0.751
Re 0.913 0.830 0.421
Re 0.415 0.668 0.424
Re 0.755 0.171 0.748
Re 0.915 0.418 0.668
Re 0.911 0.910 0.171
Re 0.584 0.829 0.584
Re 0.918 0.336 0.911
Re 0.740 0.167 0.257
Re 0.418 0.665 0.910
Re 0.415 0.583 0.668
Re 0.419 0.087 0.171
Re 0.575 0.333 0.083
Re 0.247 0.827 0.747
Re 0.749 0.666 0.749
Re 0.089 0.172 0.080
Re 0.249 0.415 0.995
Re 0.249 0.910 0.502
Re 0.913 0.828 0.914
Re 0.256 0.333 0.253
Re 0.076 0.171 0.587
Re 0.752 0.671 0.255
Re 0.750 0.586 0.995
Re 0.749 0.085 0.502
Re 0.912 0.336 0.425
Re 0.589 0.830 0.086
Re 0.075 0.668 0.083
Re 0.420 0.170 0.417
Re 0.580 0.415 0.342
Au 0.250 0.917 0.001
Au 0.415 0.083 0.668
Au 0.749 0.083 0.001
Au 0.081 0.084 0.335
Au 0.415 0.584 0.168
Au 0.914 0.417 0.169
Co has 12 neighbours at 2.67–2.75 Å; Re has 12 neighbours at 2.62–2.90 Å; Au has 12 neighbours at 2.73–2.79 Å.
Volume 14.24 Å³/atom. Energy +5.1 meV/atom.

S74, with 32 atoms in the cell that was calculated:
Pmm2; a 4.387, b 10.960, c 9.485, α 90.0, β 90.0, γ 90.0
Co 1d 0.500 0.500 0.918
Co 2g 0.000 0.750 0.084
Co 1b 0.000 0.500 0.583
Re 2h 0.500 0.743 0.918
Re 2g 0.000 0.865 0.836
Re 2g 0.000 0.877 0.326
Re 2h 0.500 0.622 0.164
Re 2h 0.500 0.622 0.672
Re 2g 0.000 0.743 0.591
Re 1b 0.000 0.500 0.084
Re 2g 0.000 0.620 0.329
Re 2g 0.000 0.623 0.835
Re 2h 0.500 0.867 0.672
Re 2h 0.500 0.875 0.165
Re 1d 0.500 0.500 0.415
Re 1a 0.000 0.000 0.088
Re 1c 0.500 0.000 0.409
Au 2h 0.500 0.750 0.417
Au 1c 0.500 0.000 0.915
Au 1a 0.000 0.000 0.585
Co has 12 neighbours at 2.67–2.75 Å; Re has 12 neighbours at 2.63–2.95 Å; Au has 12 neighbours at 2.73–2.82 Å.
Volume 14.25 Å³/atom. Energy +5.2 meV/atom.

S75, with 48 atoms in the cell that was calculated:
P-1; a 7.019, b 9.486, c 10.345, α 90.0, β 83.1, γ 89.9
Co 2i 0.250 0.917 0.999
Co 2i 0.083 0.083 0.333
Co 2i 0.583 0.417 0.833
Re 2i 0.586 0.914 0.837
Re 2i 0.583 0.832 0.590
Re 2i 0.589 0.331 0.585
Re 2i 0.416 0.167 0.921
Re 2i 0.421 0.669 0.919
Re 2i 0.420 0.587 0.671
Re 2i 0.089 0.591 0.330
Re 2i 0.250 0.330 0.757
Re 2i 0.251 0.834 0.751
Re 2i 0.258 0.413 0.000
Re 2i 0.913 0.325 0.418
Re 2i 0.925 0.836 0.416
Re 2i 0.744 0.670 0.754
Re 2i 0.755 0.166 0.753
Re 2i 0.758 0.086 0.501
Re 2i 0.086 0.673 0.086
Re 2i 0.087 0.163 0.081
Re 2i 0.079 0.083 0.837
Au 2i 0.417 0.083 0.666
Au 2i 0.751 0.583 0.498
Au 2i 0.918 0.417 0.166
Co has 12 neighbours at 2.68–2.75 Å; Re has 12 neighbours at 2.59–2.90 Å; Au has 12 neighbours at 2.73–2.78 Å.
Volume 14.25 Å³/atom. Energy +5.3 meV/atom.

S76, with 48 atoms in the cell that was calculated:
P1; a 7.020, b 9.481, c 10.348, α 90.0, β 83.2, γ 90.0
Co 0.161 0.838 0.747
Co 0.995 0.171 0.580
Co 0.327 0.671 0.413
Co 0.828 0.838 0.414
Co 0.661 0.171 0.247
Co 0.994 0.671 0.081
Re 0.320 0.669 0.913
Re 0.329 0.589 0.164
Re 0.992 0.082 0.827
Re 0.161 0.920 0.496
Re 0.487 0.426 0.834
Re 0.498 0.341 0.084
Re 0.491 0.840 0.577
Re 0.325 0.082 0.659
Re 0.660 0.587 0.003
Re 0.164 0.429 0.995
Re 0.830 0.923 0.661
Re 0.327 0.164 0.414
Re 0.998 0.672 0.577
Re 0.002 0.591 0.829
Re 0.663 0.083 0.495
Re 0.667 0.085 0.999
Re 0.156 0.425 0.499
Re 0.158 0.342 0.743
Re 0.157 0.838 0.250
Re 0.992 0.083 0.332
Re 0.319 0.591 0.662
Re 0.836 0.422 0.658
Re 0.494 0.922 0.335
Re 0.989 0.163 0.084
Re 0.664 0.669 0.250
Re 0.664 0.590 0.491
Re 0.327 0.084 0.170
Re 0.495 0.923 0.824
Re 0.822 0.425 0.167
Re 0.828 0.339 0.414
Re 0.835 0.841 0.914
Re 0.833 0.921 0.166
Re 0.992 0.592 0.332
Re 0.500 0.425 0.328
Re 0.152 0.919 0.997
Re 0.666 0.163 0.744
Au 0.661 0.671 0.747
Au 0.828 0.338 0.913
Au 0.494 0.338 0.581
Au 0.494 0.838 0.080
Au 0.161 0.337 0.247
Au 0.327 0.172 0.914
Co has 12 neighbours at 2.68–2.75 Å; Re has 12 neighbours at 2.59–2.90 Å; Au has 12 neighbours at 2.72–2.79 Å.
Volume 14.25 Å³/atom. Energy +5.4 meV/atom.

S2426, with 16 atoms in the cell that was calculated:
P63/mmc; a 5.463, b 5.463, c 8.838, α 90.0, β 90.0, γ 120.0
Co 2a 0.000 0.000 0.000
Re 6g 0.500 0.500 0.000
Re 6h 0.834 0.669 0.750
Au 2d 0.667 0.333 0.250
Co has 12 neighbours at 2.71–2.73 Å; Re has 12 neighbours at 2.71–2.75 Å; Au has 12 neighbours at 2.71–2.73 Å.
Volume 14.28 Å³/atom. Energy +105.5 meV/atom.

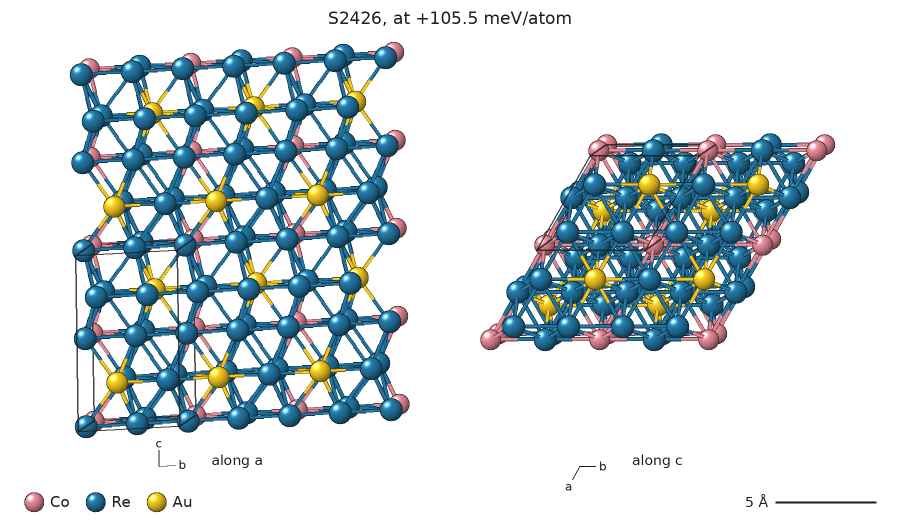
S2426, at +105.5 meV/atom, seen along a (left) and along c (right), with its conventional cell outlined.

S2497, with 32 atoms in the cell that was calculated:
P212121; a 5.456, b 8.411, c 10.033, α 90.0, β 90.0, γ 90.0
Co 4a 0.373 0.501 0.752
Re 4a 0.378 0.230 0.873
Re 4a 0.126 0.488 0.982
Re 4a 0.620 0.276 0.641
Re 4a 0.371 0.275 0.129
Re 4a 0.370 0.002 0.526
Re 4a 0.630 0.500 0.248
Au 4a 0.874 0.774 0.876
Co has 11 neighbours at 2.56–2.75 Å; Re has 11 to 13 neighbours at 2.56–3.05 Å; Au has 12 neighbours at 2.64–2.97 Å.
Volume 14.39 Å³/atom. Energy +120.9 meV/atom.

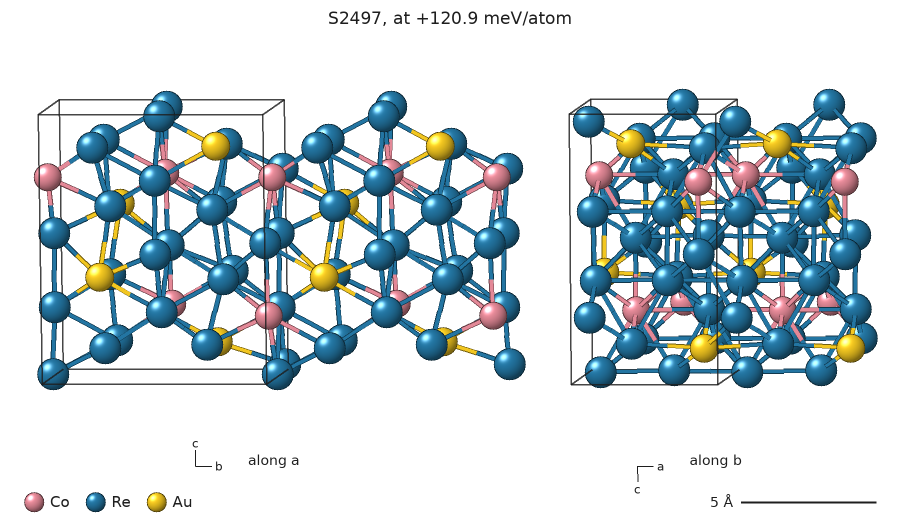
S2497, at +120.9 meV/atom, seen along a (left) and along b (right), with its conventional cell outlined.

S2543, with 32 atoms in the cell that was calculated:
P4132; a 7.730, b 7.730, c 7.730, α 90.0, β 90.0, γ 90.0
Co 4b 0.875 0.875 0.875
Re 12d 0.874 0.375 0.876
Re 12d 0.875 0.376 0.374
Au 4a 0.125 0.625 0.875
Co has 12 neighbours at 2.73–2.74 Å; Re has 12 neighbours at 2.71–2.74 Å; Au has 12 neighbours at 2.73–2.74 Å.
Volume 14.43 Å³/atom. Energy +127.3 meV/atom.

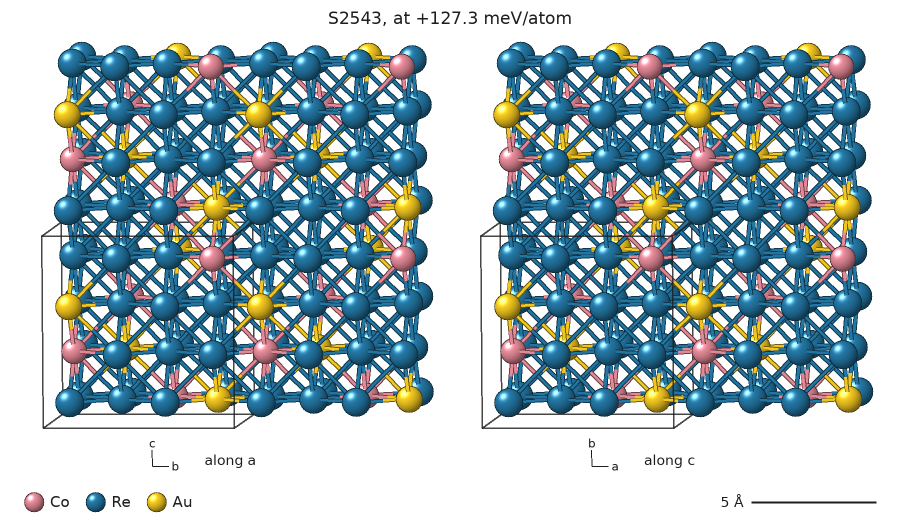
S2543, at +127.3 meV/atom, seen along a (left) and along c (right), with its conventional cell outlined.

The lowest state's formation energy from the elements is 0.065 eV per atom. It lies at +83.4 meV/atom against the lowest mixture of the competing phases that were tried. At 0 K in this potential, CoRe6Au is unstable against decomposition into Au, Re and CoRe3. In this potential, at 100, 200, 300, 450, 600, 750 and 900 K CoRe6Au is unstable, and would split into Au, CoRe3 and Re.
